# Ion migration and ionic conductivity: TaTlRuO5, polymorph S9

The nominal charges in TaTlRuO5 are Ta +5, Tl +1, Ru +4 and O -2.

Barriers to a vacancy's hops by the climbing-image nudged elastic band, and its diffusion by molecular dynamics, in a learned interatomic potential that is given the cell's charge. It asks whether any ion moves easily enough to conduct. Only single vacancies are followed. Interstitials, the cost of making a vacancy, its trapping by dopants, grain boundaries and electronic conduction are left out, and the nuclei are classical. In the r²SCAN+rVV10 relaxation this structure had no gap, though another spin order or a hybrid functional may open one. In a true metal the charges are only nominal, and a real vacancy would be screened. Runs with vacancies were made only for O, which needn't be the most mobile ion. No barrier was checked in DFT.

## The cell

The hops below are between the numbered atoms of the cell as the potential relaxed it.

Relaxed again in the learned potential, the cell has 32 atoms, with a = 3.181, b = 7.190 and c = 16.460 Å, α = 90.0°, β = 90.0° and γ = 90.0°. Its volume is 11.764 Å³ per atom, 1.0% less than in r²SCAN+rVV10. This is the smallest cell with its shortest edges, and all directions below refer to it.

| Atom | Element | x | y | z |
| --- | --- | --- | --- | --- |
| 1 | O | 0.2500 | 0.9040 | 0.9554 |
| 2 | O | 0.2500 | 0.4040 | 0.5446 |
| 3 | O | 0.7500 | 0.2714 | 0.8183 |
| 4 | O | 0.7500 | 0.3994 | 0.6729 |
| 5 | O | 0.2500 | 0.0851 | 0.7109 |
| 6 | O | 0.7500 | 0.5960 | 0.4554 |
| 7 | O | 0.2500 | 0.7379 | 0.5693 |
| 8 | O | 0.7500 | 0.8994 | 0.8271 |
| 9 | O | 0.7500 | 0.7714 | 0.6817 |
| 10 | O | 0.2500 | 0.5851 | 0.7891 |
| 11 | O | 0.7500 | 0.2621 | 0.4307 |
| 12 | O | 0.7500 | 0.7621 | 0.0693 |
| 13 | O | 0.2500 | 0.6006 | 0.3271 |
| 14 | O | 0.2500 | 0.7286 | 0.1817 |
| 15 | O | 0.7500 | 0.4149 | 0.2109 |
| 16 | O | 0.2500 | 0.2379 | 0.9307 |
| 17 | O | 0.7500 | 0.0960 | 0.0446 |
| 18 | O | 0.2500 | 0.2286 | 0.3183 |
| 19 | O | 0.2500 | 0.1006 | 0.1729 |
| 20 | O | 0.7500 | 0.9149 | 0.2891 |
| 21 | Ru | 0.2500 | 0.3360 | 0.7486 |
| 22 | Ru | 0.2500 | 0.8360 | 0.7514 |
| 23 | Ru | 0.7500 | 0.6640 | 0.2514 |
| 24 | Ru | 0.7500 | 0.1640 | 0.2486 |
| 25 | Ta | 0.7500 | 0.0853 | 0.9169 |
| 26 | Ta | 0.7500 | 0.5853 | 0.5831 |
| 27 | Ta | 0.2500 | 0.4147 | 0.4169 |
| 28 | Ta | 0.2500 | 0.9147 | 0.0831 |
| 29 | Tl | 0.7500 | 0.0855 | 0.5866 |
| 30 | Tl | 0.7500 | 0.5855 | 0.9134 |
| 31 | Tl | 0.2500 | 0.4145 | 0.0866 |
| 32 | Tl | 0.2500 | 0.9145 | 0.4134 |

## Hops of an O vacancy

Taking out one O ion leaves a cell of charge +2, by the nominal charges, and that was given to the potential. The box was 4×2×1 cells, with 256 sites and a width of 12.7 Å. All energies are differences at one charge. In Pnma the cell's 20 O sites are of 5 kinds, with 96 distinct hops of up to 6.5 Å. The shortest, and any others needed to join the sites, were calculated, 16 in all. A longer hop, or a way through another element's sites, can be easier, so the barriers below are upper bounds in that respect.

For each hop both ends were relaxed, and a band of seven images between them was relaxed with its highest image climbing to the saddle, until no nudged force was over 0.03 eV/Å. Each band follows, with the moving ion's fractional coordinates. Energies are measured from the lowest point of all the bands, which is the vacancy's lowest form and can lie between two sites. A band can settle on a ridge or fail to converge, so those that failed, and those within 0.25 eV of the highest crossing, were tried twice more from other starts. The lowest is kept.

Hop 1 takes the ion from the site of atom 16 in cell [0 1 0] to that of atom 1. At the highest image its neighbours are Ta at 1.85, Ta at 1.86, O at 2.46, O at 2.46, O at 2.66, O at 2.66 Å. The tries that converged had saddles at 0.228, 0.209 and 0.232 eV.

| Path (Å) | x | y | z | Energy (eV) |
| --- | --- | --- | --- | --- |
| 0.00 | 0.249 | 1.144 | 0.922 | 0.200 |
| 0.26 | 0.249 | 1.115 | 0.922 | 0.205 |
| 0.51 | 0.249 | 1.084 | 0.925 | 0.209 |
| 0.74 | 0.249 | 1.058 | 0.929 | 0.189 |
| 0.96 | 0.249 | 1.034 | 0.934 | 0.133 |
| 1.17 | 0.249 | 1.012 | 0.940 | 0.054 |
| 1.38 | 0.249 | 0.990 | 0.945 | 0.000 |
| 1.59 | 0.248 | 0.982 | 0.946 | 0.031 |
| 1.80 | 0.248 | 0.982 | 0.946 | 0.091 |

Hop 2 takes the ion from the site of atom 9 in cell [−1 0 0] to that of atom 7. At the highest image its neighbours are Ta at 1.86, Ru at 2.04, O at 2.51, O at 2.55, O at 2.68, Tl at 2.75 Å. The tries that converged had saddles at 0.270, 0.271 and 0.271 eV.

| Path (Å) | x | y | z | Energy (eV) |
| --- | --- | --- | --- | --- |
| 0.00 | -0.224 | 0.764 | 0.670 | 0.010 |
| 0.26 | -0.180 | 0.760 | 0.664 | 0.071 |
| 0.52 | -0.123 | 0.755 | 0.656 | 0.194 |
| 0.79 | -0.064 | 0.749 | 0.648 | 0.255 |
| 1.07 | -0.008 | 0.743 | 0.640 | 0.270 |
| 1.36 | 0.048 | 0.736 | 0.633 | 0.266 |
| 1.66 | 0.106 | 0.727 | 0.625 | 0.217 |
| 1.97 | 0.154 | 0.718 | 0.616 | 0.150 |
| 2.29 | 0.175 | 0.719 | 0.607 | 0.143 |

Hop 3 takes the ion from the site of atom 4 in cell [0 0 0] to that of atom 3. At the highest image its neighbours are Ru at 1.81, Ru at 1.81, O at 2.63, O at 2.63, O at 2.63, O at 2.64 Å.

| Path (Å) | x | y | z | Energy (eV) |
| --- | --- | --- | --- | --- |
| 0.00 | 0.751 | 0.396 | 0.681 | 0.131 |
| 0.63 | 0.750 | 0.381 | 0.699 | 0.708 |
| 1.26 | 0.750 | 0.355 | 0.726 | 1.396 |
| 1.90 | 0.750 | 0.347 | 0.741 | 2.212 |
| 2.51 | 0.750 | 0.321 | 0.770 | 2.613 |
| 2.94 | 0.750 | 0.307 | 0.785 | 2.411 |
| 3.35 | 0.750 | 0.287 | 0.800 | 2.390 |
| 3.77 | 0.750 | 0.269 | 0.815 | 1.891 |
| 4.18 | 0.749 | 0.270 | 0.820 | 1.751 |

Hop 4 takes the ion from the site of atom 17 in cell [−1 1 1] to that of atom 1. At the highest image its neighbours are Ta at 1.90, Ta at 1.90, O at 2.29, O at 2.29, O at 2.58, O at 2.59 Å. The tries that converged had saddles at 1.269, 1.298 and 1.269 eV.

| Path (Å) | x | y | z | Energy (eV) |
| --- | --- | --- | --- | --- |
| 0.00 | -0.231 | 1.086 | 1.038 | 0.217 |
| 0.48 | -0.212 | 1.079 | 1.036 | 0.220 |
| 0.94 | -0.146 | 1.059 | 1.027 | 0.495 |
| 1.40 | -0.070 | 1.033 | 1.014 | 1.002 |
| 1.85 | 0.000 | 1.000 | 1.000 | 1.269 |
| 2.36 | 0.079 | 0.962 | 0.984 | 0.943 |
| 2.86 | 0.163 | 0.935 | 0.970 | 0.413 |
| 3.37 | 0.219 | 0.919 | 0.963 | 0.234 |
| 3.88 | 0.230 | 0.914 | 0.962 | 0.274 |

Hop 5 takes the ion from the site of atom 8 in cell [−1 0 0] to that of atom 1. At the highest image its neighbours are Ta at 1.97, Ta at 2.18, O at 2.47, O at 2.53, Ta at 2.71, O at 2.76 Å. The tries that converged had saddles at 1.899, 1.899 and 1.899 eV.

| Path (Å) | x | y | z | Energy (eV) |
| --- | --- | --- | --- | --- |
| 0.00 | -0.246 | 0.892 | 0.831 | 0.200 |
| 0.46 | -0.219 | 0.897 | 0.836 | 0.280 |
| 0.91 | -0.139 | 0.902 | 0.850 | 0.664 |
| 1.37 | -0.044 | 0.908 | 0.865 | 1.123 |
| 1.85 | 0.050 | 0.915 | 0.882 | 1.515 |
| 2.32 | 0.126 | 0.921 | 0.903 | 1.801 |
| 2.79 | 0.172 | 0.921 | 0.927 | 1.899 |
| 3.18 | 0.202 | 0.918 | 0.945 | 1.798 |
| 3.55 | 0.220 | 0.912 | 0.952 | 1.782 |

Hop 6 takes the ion from the site of atom 12 in cell [−1 0 1] to that of atom 1. At the highest image its neighbours are Ta at 1.84, O at 2.36, Tl at 2.50, O at 2.72, O at 2.74, Ta at 2.76 Å. The tries that converged had saddles at 1.015, 1.034 and 1.016 eV.

| Path (Å) | x | y | z | Energy (eV) |
| --- | --- | --- | --- | --- |
| 0.00 | -0.232 | 0.765 | 1.065 | 0.201 |
| 0.51 | -0.203 | 0.774 | 1.055 | 0.280 |
| 1.02 | -0.125 | 0.779 | 1.036 | 0.730 |
| 1.55 | -0.031 | 0.787 | 1.015 | 1.015 |
| 2.01 | 0.028 | 0.812 | 0.996 | 0.812 |
| 2.47 | 0.096 | 0.837 | 0.981 | 0.444 |
| 2.93 | 0.176 | 0.862 | 0.970 | 0.190 |
| 3.39 | 0.247 | 0.886 | 0.962 | 0.000 |
| 3.85 | 0.266 | 0.892 | 0.960 | 0.010 |

Hop 7 takes the ion from the site of atom 19 in cell [0 1 0] to that of atom 14. At the highest image its neighbours are Ta at 1.91, Ru at 2.23, O at 2.47, O at 2.58, O at 2.62, Ru at 2.63 Å.

| Path (Å) | x | y | z | Energy (eV) |
| --- | --- | --- | --- | --- |
| 0.00 | 0.248 | 1.117 | 0.173 | 0.158 |
| 0.54 | 0.244 | 1.094 | 0.175 | 0.267 |
| 1.06 | 0.234 | 1.061 | 0.178 | 0.633 |
| 1.60 | 0.207 | 1.012 | 0.182 | 1.305 |
| 2.16 | 0.166 | 0.949 | 0.184 | 2.177 |
| 2.71 | 0.159 | 0.876 | 0.185 | 2.562 |
| 3.17 | 0.207 | 0.822 | 0.185 | 2.317 |
| 3.64 | 0.237 | 0.774 | 0.183 | 1.931 |
| 4.12 | 0.249 | 0.738 | 0.179 | 1.752 |

Hop 8 takes the ion from the site of atom 5 in cell [0 0 0] to that of atom 3. At the highest image its neighbours are Ru at 1.86, Ta at 2.24, O at 2.35, Ru at 2.50, O at 2.53, O at 2.65 Å. The tries that converged had saddles at 1.906, 1.905 and 1.905 eV.

| Path (Å) | x | y | z | Energy (eV) |
| --- | --- | --- | --- | --- |
| 0.00 | 0.256 | 0.084 | 0.722 | 0.132 |
| 0.38 | 0.283 | 0.088 | 0.726 | 0.180 |
| 0.77 | 0.344 | 0.094 | 0.739 | 0.550 |
| 1.16 | 0.412 | 0.105 | 0.755 | 1.174 |
| 1.57 | 0.465 | 0.122 | 0.773 | 1.742 |
| 1.98 | 0.521 | 0.145 | 0.790 | 1.905 |
| 2.52 | 0.623 | 0.189 | 0.797 | 1.654 |
| 3.07 | 0.704 | 0.236 | 0.806 | 1.098 |
| 3.61 | 0.739 | 0.266 | 0.814 | 0.944 |

Hop 9 takes the ion from the site of atom 9 in cell [−1 −1 0] to that of atom 5. At the highest image its neighbours are Ru at 1.74, O at 2.41, Tl at 2.43, Ru at 2.50, O at 2.58, O at 2.59 Å. The tries that converged had saddles at 2.152, 2.153 and 2.152 eV.

| Path (Å) | x | y | z | Energy (eV) |
| --- | --- | --- | --- | --- |
| 0.00 | -0.239 | -0.229 | 0.683 | 0.944 |
| 0.60 | -0.212 | -0.189 | 0.686 | 1.298 |
| 1.19 | -0.164 | -0.129 | 0.693 | 1.807 |
| 1.78 | -0.057 | -0.069 | 0.694 | 2.152 |
| 2.19 | 0.020 | -0.028 | 0.694 | 1.958 |
| 2.60 | 0.093 | 0.013 | 0.697 | 1.413 |
| 3.02 | 0.162 | 0.053 | 0.702 | 0.635 |
| 3.43 | 0.226 | 0.077 | 0.706 | 0.219 |
| 3.86 | 0.258 | 0.083 | 0.704 | 0.145 |

Hop 10 takes the ion from the site of atom 10 in cell [0 0 0] to that of atom 4. At the highest image its neighbours are Ru at 1.82, Ru at 2.26, O at 2.30, O at 2.64, Ta at 2.67, O at 2.68 Å.

| Path (Å) | x | y | z | Energy (eV) |
| --- | --- | --- | --- | --- |
| 0.00 | 0.273 | 0.584 | 0.778 | 1.753 |
| 0.36 | 0.295 | 0.579 | 0.771 | 1.833 |
| 0.74 | 0.346 | 0.571 | 0.756 | 2.310 |
| 1.11 | 0.403 | 0.556 | 0.740 | 2.880 |
| 1.49 | 0.445 | 0.538 | 0.722 | 3.116 |
| 1.98 | 0.524 | 0.512 | 0.703 | 2.710 |
| 2.48 | 0.622 | 0.473 | 0.691 | 1.866 |
| 2.97 | 0.703 | 0.430 | 0.681 | 1.155 |
| 3.48 | 0.743 | 0.398 | 0.674 | 0.970 |

Hop 11 takes the ion from the site of atom 10 in cell [0 0 0] to that of atom 8. At the highest image its neighbours are Ru at 1.76, Tl at 2.37, O at 2.50, O at 2.67, Ru at 2.68, O at 2.72 Å.

| Path (Å) | x | y | z | Energy (eV) |
| --- | --- | --- | --- | --- |
| 0.00 | 0.256 | 0.585 | 0.789 | 1.785 |
| 0.45 | 0.297 | 0.598 | 0.796 | 1.923 |
| 0.90 | 0.360 | 0.637 | 0.807 | 2.510 |
| 1.36 | 0.430 | 0.685 | 0.816 | 3.012 |
| 1.82 | 0.513 | 0.733 | 0.820 | 3.181 |
| 2.30 | 0.607 | 0.779 | 0.819 | 2.876 |
| 2.78 | 0.672 | 0.831 | 0.823 | 2.067 |
| 3.27 | 0.719 | 0.879 | 0.828 | 1.126 |
| 3.77 | 0.746 | 0.903 | 0.827 | 0.970 |

Hop 12 takes the ion from the site of atom 1 in cell [−1 0 0] to that of atom 1. At the highest image its neighbours are Ta at 1.83, Tl at 2.23, O at 2.33, O at 2.37, O at 2.44, Ta at 2.93 Å.

| Path (Å) | x | y | z | Energy (eV) |
| --- | --- | --- | --- | --- |
| 0.00 | -0.772 | 0.908 | 0.953 | 0.217 |
| 0.60 | -0.711 | 0.894 | 0.955 | 0.480 |
| 1.19 | -0.578 | 0.866 | 0.957 | 1.495 |
| 1.79 | -0.421 | 0.848 | 0.952 | 2.943 |
| 2.39 | -0.251 | 0.840 | 0.948 | 3.664 |
| 2.99 | -0.081 | 0.848 | 0.952 | 2.943 |
| 3.58 | 0.074 | 0.866 | 0.957 | 1.511 |
| 4.17 | 0.206 | 0.893 | 0.955 | 0.513 |
| 4.77 | 0.269 | 0.908 | 0.953 | 0.245 |

Hop 14 takes the ion from the site of atom 4 in cell [−1 0 0] to that of atom 4. At the highest image its neighbours are Ru at 1.92, Ta at 2.09, Ta at 2.13, O at 2.15, O at 2.52, O at 2.53 Å.

| Path (Å) | x | y | z | Energy (eV) |
| --- | --- | --- | --- | --- |
| 0.00 | -0.242 | 0.397 | 0.672 | 1.751 |
| 0.55 | -0.168 | 0.414 | 0.670 | 2.098 |
| 1.11 | -0.029 | 0.442 | 0.664 | 3.164 |
| 1.68 | 0.120 | 0.469 | 0.658 | 4.019 |
| 2.26 | 0.265 | 0.489 | 0.654 | 4.128 |
| 2.79 | 0.398 | 0.466 | 0.658 | 3.964 |
| 3.33 | 0.540 | 0.441 | 0.664 | 3.103 |
| 3.87 | 0.672 | 0.413 | 0.671 | 2.083 |
| 4.41 | 0.742 | 0.397 | 0.672 | 1.760 |

Hop 15 takes the ion from the site of atom 5 in cell [−1 0 0] to that of atom 5. At the highest image its neighbours are Ru at 2.23, Ru at 2.23, Tl at 2.28, O at 2.36, O at 2.40, O at 2.57 Å.

| Path (Å) | x | y | z | Energy (eV) |
| --- | --- | --- | --- | --- |
| 0.00 | -0.744 | 0.085 | 0.707 | 0.944 |
| 0.48 | -0.641 | 0.088 | 0.710 | 1.220 |
| 0.96 | -0.514 | 0.094 | 0.712 | 2.166 |
| 1.44 | -0.386 | 0.106 | 0.712 | 3.494 |
| 1.90 | -0.250 | 0.117 | 0.712 | 4.148 |
| 2.39 | -0.110 | 0.105 | 0.712 | 3.450 |
| 2.86 | 0.020 | 0.094 | 0.712 | 2.108 |
| 3.34 | 0.144 | 0.088 | 0.710 | 1.207 |
| 3.80 | 0.241 | 0.085 | 0.707 | 0.954 |

A hop's forward barrier is its saddle less its start, and its backward one the saddle less its end. The last column is the furthest that any other atom ends from where it began, which is large when the hop rearranges its surroundings.

| Hop | Length (Å) | Start (eV) | Saddle (eV) | End (eV) | Forward (eV) | Back (eV) | Steps | Others move (Å) |
| --- | --- | --- | --- | --- | --- | --- | --- | --- |
| 1 | 2.43 | 0.200 | 0.209 | 0.091 | 0.009 | 0.119 | 57 | 0.21 |
| 2 | 2.45 | 0.010 | 0.270 | 0.143 | 0.259 | 0.126 | 43 | 0.76 |
| 3 | 2.56 | 0.131 | 2.613 | 1.751 | 2.481 | 0.861 | 63 | 0.74 |
| 4 | 2.57 | 0.217 | 1.269 | 0.274 | 1.052 | 0.995 | 113 | 0.70 |
| 5 | 2.64 | 0.200 | 1.899 | 1.782 | 1.699 | 0.117 | 71 | 0.78 |
| 6 | 2.66 | 0.201 | 1.015 | 0.010 | 0.815 | 1.006 | 85 | 0.61 |
| 7 | 2.68 | 0.158 | 2.562 | 1.752 | 2.405 | 0.810 | 67 | 0.85 |
| 8 | 2.73 | 0.132 | 1.905 | 0.944 | 1.773 | 0.961 | 80 | 0.69 |
| 9 | 2.80 | 0.944 | 2.152 | 0.145 | 1.208 | 2.007 | 61 | 0.69 |
| 10 | 2.82 | 1.753 | 3.116 | 0.970 | 1.364 | 2.147 | 71 | 0.21 |
| 11 | 2.83 | 1.785 | 3.181 | 0.970 | 1.397 | 2.211 | 76 | 0.30 |
| 12 | 3.18 | 0.217 | 3.664 | 0.245 | 3.447 | 3.419 | 70 | 0.77 |
| 13 | 3.18 | did not converge |  |  |  |  |  |  |
| 14 | 3.18 | 1.751 | 4.128 | 1.760 | 2.376 | 2.367 | 60 | 0.25 |
| 15 | 3.18 | 0.944 | 4.148 | 0.954 | 3.204 | 3.194 | 84 | 0.21 |
| 16 | 3.18 | did not converge |  |  |  |  |  |  |

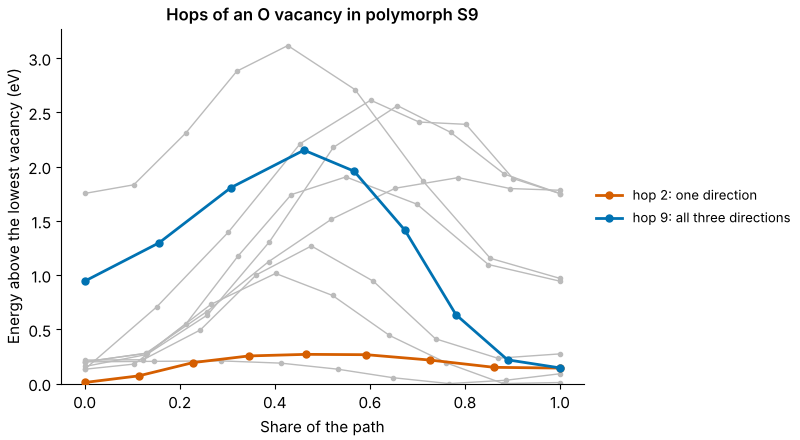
The energy along the ten lowest hops of an O vacancy in polymorph S9, with a point for each image of the band. The coloured ones are those that first open a way across the crystal.

The ends also give a vacancy's energy on each kind of site. Where the lowest and highest differ, the vacancy can relax in more than one way.

| Atoms | Lowest end (eV) | Highest end (eV) |
| --- | --- | --- |
| 7, 11, 12 and 16 | 0.010 | 0.091 |
| 3, 9, 14 and 18 | 0.131 | 0.158 |
| 1, 2, 6 and 17 | 0.200 | 0.274 |
| 5, 10, 15 and 20 | 0.944 | 0.970 |
| 4, 8, 13 and 19 | 1.751 | 1.785 |

An easy hop may only rattle a vacancy between two sites. So the hops and their copies under the symmetry were added in order of their saddles, until they joined a site to its own image in another cell. That saddle, measured from the lowest vacancy, is the barrier to crossing the crystal.

| Crosses | Barrier (eV) | Set by hop |
| --- | --- | --- |
| along [1 0 0] | 0.270 | 2 |
| in all three directions | 2.152 | 9 |

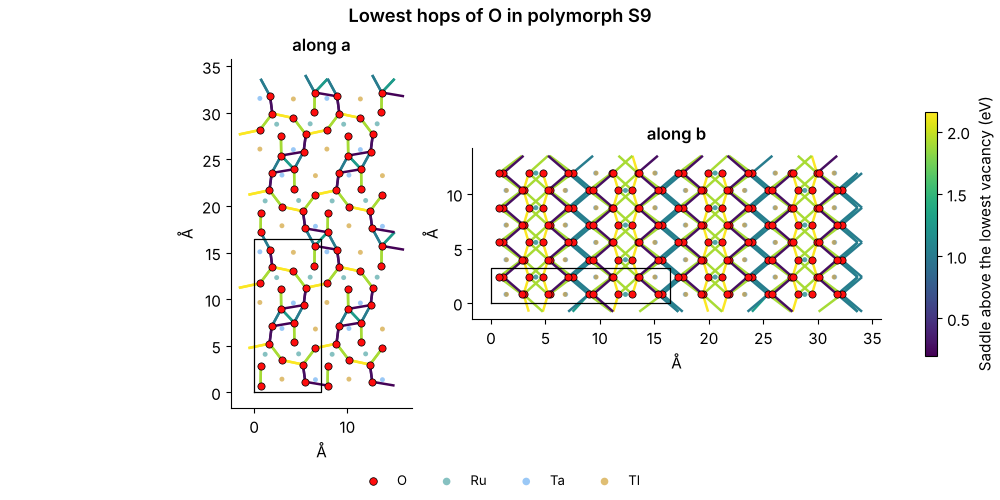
The O sites of polymorph S9 (outlined) and the hops between them whose saddles lie at most 2.15 eV above the lowest vacancy, drawn as straight lines and coloured by that height. They cross the crystal in all three directions. The black outline is the smallest cell (a, b, c = 3.18, 7.19, 16.46 Å; α, β, γ = 90°, 90°, 90°), whose axes needn't be the conventional cell's. Hops that overlap in projection may lie at different depths.

A vacancy's strain and charge reach its images, so the limiting hops were found again in 6×3×1 cells (576 sites, 16.5 Å wide). The largest of the changes in a hop's forward barrier, its backward barrier and its saddle's height above the band's lowest point is taken as the error, or 0.01 eV if it's less.

| Hop | The band's energies in the larger box (eV) | Forward and back there (eV) | In the first box (eV) |
| --- | --- | --- | --- |
| 2 | 0.000, -0.024, 0.135, 0.228, 0.258, 0.268, 0.240, 0.177, 0.159 | 0.268, 0.109 | 0.259, 0.126 |
| 9 | 0.000, 0.278, 0.850, 1.233, 0.994, 0.361, -0.458, -0.752, -0.799 | 1.233, 2.033 | 1.208, 2.007 |

An O vacancy crosses the crystal along [1 0 0] over 0.27 ± 0.03 eV and in all three directions over 2.15 ± 0.03 eV. The error is the change in the limiting hop's own barrier in a larger box,
  though a way in more directions may need an earlier row's hop too, and share its error. It leaves out any change in that hop's height above the lowest vacancy, and the potential's own error. Of the 16 bands, 2 did not converge and are left out, so an easier way may exist.

With no vacancies put in, no diffusion of O through the framework was resolved in 40 ps at up to 1475 K.

## Hops of a Tl vacancy

Taking out one Tl ion leaves a cell of charge -1, by the nominal charges, and that was given to the potential. The box was 4×2×1 cells, with 256 sites and a width of 12.7 Å. All energies are differences at one charge. In Pnma the cell's 4 Tl sites are of 1 kind, with 5 distinct hops of up to 6.5 Å. All were calculated. A longer hop, or a way through another element's sites, can be easier, so the barriers below are upper bounds in that respect.

For each hop both ends were relaxed, and a band of seven images between them was relaxed with its highest image climbing to the saddle, until no nudged force was over 0.03 eV/Å. Each band follows, with the moving ion's fractional coordinates. Energies are measured from the lowest point of all the bands, which is the vacancy's lowest form and can lie between two sites. A band can settle on a ridge or fail to converge, so those that failed, and those within 0.25 eV of the highest crossing, were tried twice more from other starts. The lowest is kept.

Hop 1 takes the ion from the site of atom 29 in cell [−1 0 0] to that of atom 29. At the highest image its neighbours are O at 2.40, O at 2.42, O at 2.57, Tl at 3.11, O at 3.12, O at 3.13 Å. The tries that converged had saddles at 0.601, 0.601 and 0.601 eV.

| Path (Å) | x | y | z | Energy (eV) |
| --- | --- | --- | --- | --- |
| 0.00 | -0.181 | 0.089 | 0.586 | 0.007 |
| 0.31 | -0.107 | 0.090 | 0.584 | 0.062 |
| 0.63 | -0.037 | 0.090 | 0.581 | 0.165 |
| 0.94 | 0.058 | 0.089 | 0.579 | 0.351 |
| 1.25 | 0.154 | 0.088 | 0.579 | 0.527 |
| 1.57 | 0.252 | 0.089 | 0.578 | 0.601 |
| 2.07 | 0.407 | 0.089 | 0.579 | 0.427 |
| 2.58 | 0.562 | 0.090 | 0.582 | 0.131 |
| 3.10 | 0.681 | 0.089 | 0.586 | 0.019 |

Hop 2 takes the ion from the site of atom 32 in cell [0 −1 0] to that of atom 29. At the highest image its neighbours are O at 2.43, O at 2.44, Tl at 2.98, Tl at 3.02, O at 3.07, O at 3.11 Å.

| Path (Å) | x | y | z | Energy (eV) |
| --- | --- | --- | --- | --- |
| 0.00 | 0.255 | -0.086 | 0.416 | 0.008 |
| 0.48 | 0.314 | -0.069 | 0.433 | 0.135 |
| 0.95 | 0.367 | -0.046 | 0.455 | 0.483 |
| 1.42 | 0.426 | -0.022 | 0.478 | 0.890 |
| 1.89 | 0.493 | 0.001 | 0.500 | 1.084 |
| 2.41 | 0.566 | 0.027 | 0.526 | 0.851 |
| 2.93 | 0.631 | 0.053 | 0.550 | 0.404 |
| 3.44 | 0.684 | 0.073 | 0.572 | 0.099 |
| 3.95 | 0.743 | 0.082 | 0.586 | 0.015 |

Hop 3 takes the ion from the site of atom 32 in cell [−1 −1 0] to that of atom 29. At the highest image its neighbours are O at 2.38, O at 2.38, Tl at 2.48, Tl at 2.48, O at 3.06, O at 3.06 Å.

| Path (Å) | x | y | z | Energy (eV) |
| --- | --- | --- | --- | --- |
| 0.00 | -0.749 | -0.084 | 0.414 | 0.007 |
| 0.89 | -0.605 | -0.076 | 0.432 | 0.389 |
| 1.78 | -0.425 | -0.059 | 0.458 | 1.851 |
| 2.68 | -0.216 | -0.046 | 0.483 | 3.085 |
| 3.56 | 0.000 | 0.000 | 0.500 | 3.566 |
| 4.45 | 0.216 | 0.046 | 0.517 | 3.088 |
| 5.34 | 0.423 | 0.059 | 0.542 | 1.872 |
| 6.22 | 0.604 | 0.074 | 0.568 | 0.376 |
| 7.10 | 0.747 | 0.083 | 0.587 | 0.000 |

Hop 4 takes the ion from the site of atom 29 in cell [−2 0 0] to that of atom 29. At the highest image its neighbours are O at 2.46, Tl at 2.50, O at 2.51, Tl at 2.55, Tl at 2.62, O at 2.65 Å.

| Path (Å) | x | y | z | Energy (eV) |
| --- | --- | --- | --- | --- |
| 0.00 | -1.247 | 0.086 | 0.586 | 0.007 |
| 1.15 | -1.003 | 0.076 | 0.570 | 0.598 |
| 2.29 | -0.728 | 0.050 | 0.542 | 2.120 |
| 3.43 | -0.511 | -0.007 | 0.509 | 3.418 |
| 4.57 | -0.293 | -0.044 | 0.490 | 3.767 |
| 5.81 | -0.039 | -0.017 | 0.503 | 3.680 |
| 7.04 | 0.199 | 0.043 | 0.535 | 2.425 |
| 8.26 | 0.490 | 0.071 | 0.567 | 0.701 |
| 9.48 | 0.750 | 0.085 | 0.588 | 0.019 |

A hop's forward barrier is its saddle less its start, and its backward one the saddle less its end. The last column is the furthest that any other atom ends from where it began, which is large when the hop rearranges its surroundings.

| Hop | Length (Å) | Start (eV) | Saddle (eV) | End (eV) | Forward (eV) | Back (eV) | Steps | Others move (Å) |
| --- | --- | --- | --- | --- | --- | --- | --- | --- |
| 1 | 3.18 | 0.007 | 0.601 | 0.019 | 0.594 | 0.583 | 75 | 0.25 |
| 2 | 3.49 | 0.008 | 1.084 | 0.015 | 1.076 | 1.069 | 50 | 0.24 |
| 3 | 5.69 | 0.007 | 3.566 | 0.000 | 3.559 | 3.566 | 88 | 0.28 |
| 4 | 6.36 | 0.007 | 3.767 | 0.019 | 3.760 | 3.748 | 105 | 0.45 |
| 5 | 6.47 | did not converge |  |  |  |  |  |  |

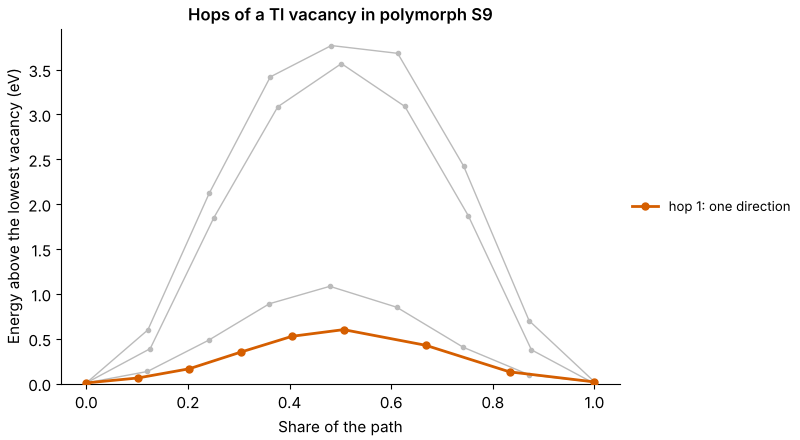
The energy along 4 hops of a Tl vacancy in polymorph S9, with a point for each image of the band. The coloured ones are those that first open a way across the crystal.

The ends also give a vacancy's energy on each kind of site. Where the lowest and highest differ, the vacancy can relax in more than one way.

| Atoms | Lowest end (eV) | Highest end (eV) |
| --- | --- | --- |
| 29, 30, 31 and 32 | 0.000 | 0.019 |

An easy hop may only rattle a vacancy between two sites. So the hops and their copies under the symmetry were added in order of their saddles, until they joined a site to its own image in another cell. That saddle, measured from the lowest vacancy, is the barrier to crossing the crystal.

| Crosses | Barrier (eV) | Set by hop |
| --- | --- | --- |
| along [1 0 0] | 0.601 | 1 |

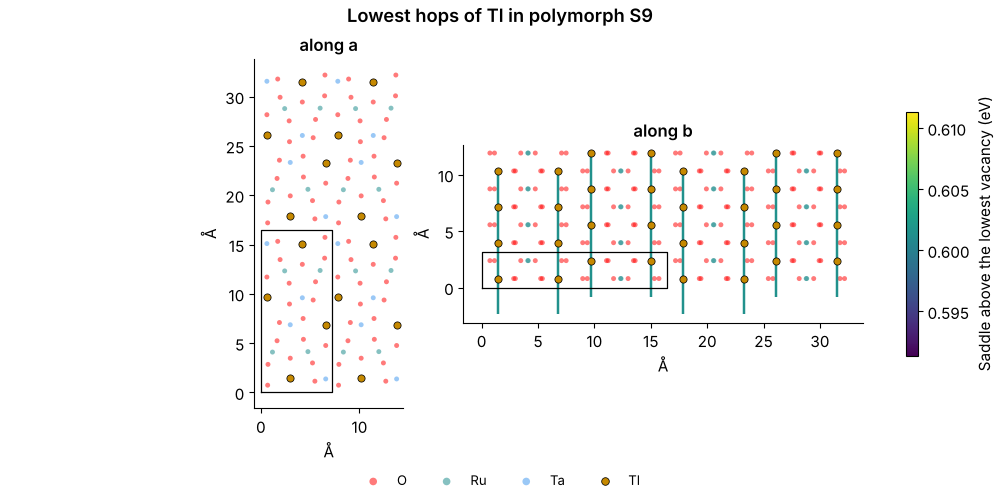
The Tl sites of polymorph S9 (outlined) and the hops between them whose saddles lie at most 0.60 eV above the lowest vacancy, drawn as straight lines and coloured by that height. They cross the crystal along [1 0 0]. The black outline is the smallest cell (a, b, c = 3.18, 7.19, 16.46 Å; α, β, γ = 90°, 90°, 90°), whose axes needn't be the conventional cell's. Hops that overlap in projection may lie at different depths.

A vacancy's strain and charge reach its images, so the limiting hop was found again in 6×3×1 cells (576 sites, 16.5 Å wide). The largest of the changes in a hop's forward barrier, its backward barrier and its saddle's height above the band's lowest point is taken as the error, or 0.01 eV if it's less.

| Hop | The band's energies in the larger box (eV) | Forward and back there (eV) | In the first box (eV) |
| --- | --- | --- | --- |
| 1 | 0.000, -0.002, 0.075, 0.258, 0.449, 0.532, 0.387, 0.112, -0.010 | 0.532, 0.542 | 0.594, 0.583 |

A Tl vacancy crosses the crystal along [1 0 0] over 0.60 ± 0.06 eV. The error is the change in the limiting hop's own barrier in a larger box,
  though a way in more directions may need an earlier row's hop too, and share its error. It leaves out any change in that hop's height above the lowest vacancy, and the potential's own error. The barrier in another direction isn't known, as the bands that would join the sites that way did not converge. Of the 5 bands, 1 did not converge and is left out, so an easier way may exist.

With no vacancies put in, no diffusion of Tl through the framework was resolved in 40 ps at up to 1475 K.

## Diffusion of O with vacancies

A perfect crystal this small has no vacancies, so 3 of its 160 O ions were taken out, the first at random and the rest far from it, and the cell was given a charge of +6. That stands for a doped sample whose dopants don't trap the vacancies. Each run had the lattice of the perfect crystal at its temperature, settled for 10 ps and was followed for 120 ps. D is a sixth of the slope of the mean squared displacement, between a tenth and four tenths of the run, with an error from resampling the ions. A hop is a move of over 1.8 Å in 2 ps. A run counts if under a tenth of the other atoms ended over 2 Å from where they began, and either D is over three times its error with ten ions beyond 2 Å, or over twice its error with five beyond 6 Å.

| Time (ps) | 370 K (Å²) | 640 K (Å²) | 920 K (Å²) | 1200 K (Å²) | 1480 K (Å²) |
| --- | --- | --- | --- | --- | --- |
| 0.1 | 0.031 | 0.056 | 0.084 | 0.115 | 0.153 |
| 0.2 | 0.035 | 0.066 | 0.098 | 0.134 | 0.183 |
| 0.3 | 0.033 | 0.062 | 0.095 | 0.134 | 0.187 |
| 0.6 | 0.030 | 0.057 | 0.087 | 0.125 | 0.181 |
| 1.1 | 0.033 | 0.062 | 0.093 | 0.134 | 0.196 |
| 2.0 | 0.033 | 0.065 | 0.096 | 0.142 | 0.216 |
| 3.6 | 0.033 | 0.067 | 0.096 | 0.148 | 0.242 |
| 6.6 | 0.033 | 0.073 | 0.101 | 0.164 | 0.290 |
| 12.0 | 0.032 | 0.083 | 0.111 | 0.198 | 0.373 |
| 18.0 | 0.031 | 0.086 | 0.122 | 0.224 | 0.465 |
| 24.0 | 0.031 | 0.092 | 0.129 | 0.244 | 0.543 |
| 30.0 | 0.032 | 0.091 | 0.128 | 0.251 | 0.635 |
| 36.0 | 0.031 | 0.097 | 0.125 | 0.283 | 0.687 |
| 42.0 | 0.032 | 0.106 | 0.120 | 0.288 | 0.762 |
| 48.0 | 0.032 | 0.110 | 0.109 | 0.295 | 0.795 |

The Nernst–Einstein conductivity is σ = n q² D / kT, which takes the ions to move independently. The second conductivity uses the displacement of all the ions together over 5 ps, which includes their correlations but is noisier, and counts hops that are later undone. Where under two ions went beyond 6 Å, the motion may be only local, and both are upper limits.

| T (K) | Hops | Ions beyond 2 Å | Beyond 6 Å | Other atoms moved (%) | D (cm²/s) | Principal values of D (cm²/s) | σ, independent (S/cm) | σ, together (S/cm) |
| --- | --- | --- | --- | --- | --- | --- | --- | --- |
| 370 | 0 | 0 | 0 | 0 | not resolved |  |  |  |
| 640 | 2 | 4 | 0 | 0 | not resolved |  |  |  |
| 920 | 1 | 0 | 0 | 0 | not resolved |  |  |  |
| 1200 | 7 | 12 | 0 | 0 | at most 4.57e-8 ± 1.44e-8 | 7.59e-8, 5.97e-8, 1.45e-9 | 1.42e-2 | 1.00e-1 ± 1.68e-2 |
| 1480 | 29 | 28 | 0 | 0 | at most 1.99e-7 ± 3.59e-8 | 2.93e-7, 1.81e-7, 1.22e-7 | 4.96e-2 | 1.77e-1 ± 4.07e-2 |

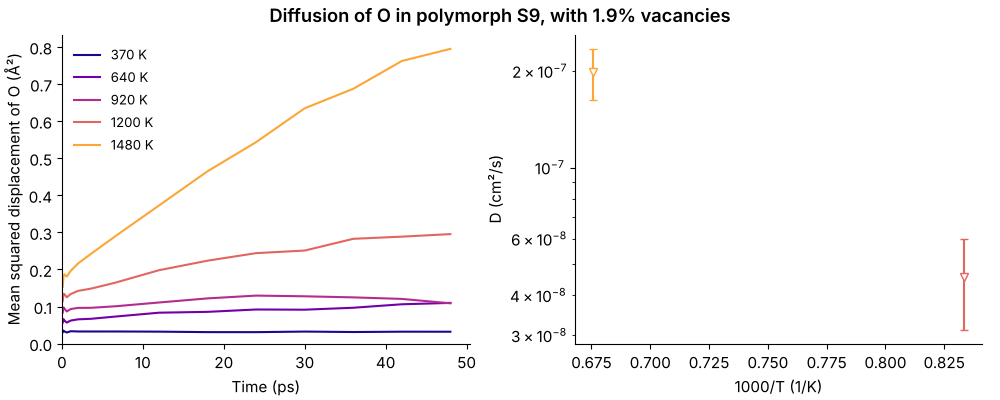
The mean squared displacement of O in polymorph S9 with 1.9% of its sites empty, and its diffusion coefficient against inverse temperature in the runs with a resolved D and an intact framework. Open triangles are upper limits, from runs in which under two ions went 6 Å, and no line is fitted to them.

At 1480 K the slope is 0.01194 Å²/ps, so D = 0.01194/6 Å²/ps = 1.99 × 10⁻⁷ cm²/s. There n = 157/3162 Å³ = 4.96 × 10²² cm⁻³, q = 2e and kT = 0.1275 eV. So σ = 4.96 × 10²² × 2² × 1.602 × 10⁻¹⁹ × 1.99 × 10⁻⁷ / 0.1275 = 4.96 × 10⁻² S/cm.

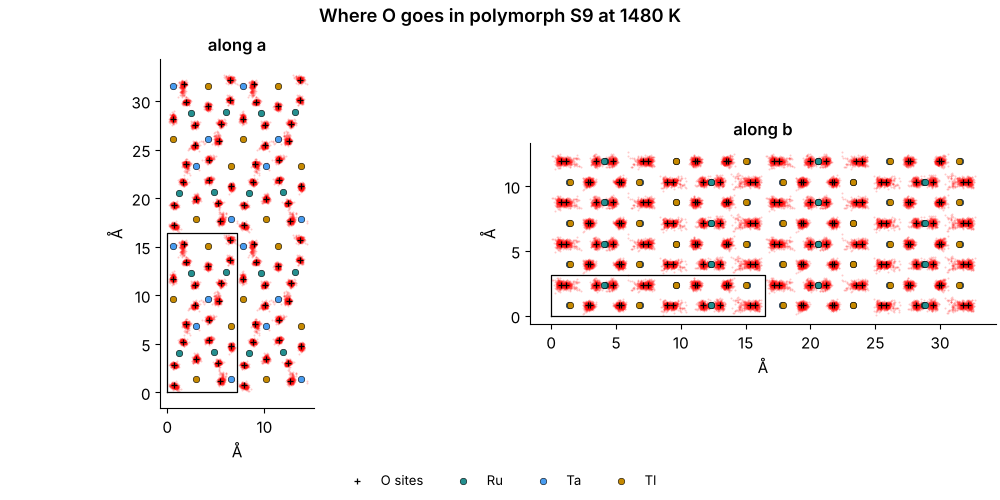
The positions that O took in polymorph S9 at 1480 K (small dots), from 40 frames folded into one cell and repeated. Crosses are its sites at rest, and circles the other atoms.

With 3 vacancies on 160 O sites (1.9%), O has a D of at most 2.0 × 10⁻⁷ cm²/s at 1480 K, which by Nernst and Einstein is a conductivity of at most 5.0 × 10⁻² S/cm. Under three of the runs that count showed ions travelling beyond 6 Å, which is too few for an activation energy. In no run that counts did two ions go beyond 6 Å, so transport over long distances wasn't shown, and the conductivity may be only an upper limit. The number of vacancies was chosen and not calculated, and an undoped crystal would usually have far fewer and conduct less.


